# Valence photoemission: Sr5Ge2Cl2, polymorph S1

The nominal charges in Sr5Ge2Cl2 are Sr +2, Ge -4 and Cl -1.

An X-ray ejects a valence electron from close to a nucleus, where its orbital is much as in the free atom. So the spectrum is the density of filled states, with each element's s, p, d and f parts weighted by that atomic shell's cross-section: I(E) = Σ (σ/s) × D(E), with s the share that is explained below. The weights fall at different rates as the photons harden, so two photon energies tell the orbitals apart.

The states are from r²SCAN, at a cutoff of 500 eV, on the structure that r²SCAN+rVV10 relaxed, and are repeated in LAK, a meta-GGA of another design, for an error bar. Their energies are Kohn–Sham levels, which put localised bands at too small a binding energy. Spin–orbit splitting, satellites, lifetimes and the angle of emission are left out. Spectra are broadened to 0.6 eV at half height.

A cross-section is for a whole electron, while D(E) counts only the part of each state that lies inside the atoms' spheres. So each cross-section is divided by the share of the free atom's orbital that lies inside the same sphere. That is rough where the share is small, as for a cation's empty outer shells.

Nothing bound by more than 34 eV is shown. That limit cuts through these bands, whose peaks may be missing or too low: Sr s in SrCl2.

Polymorph S1, in its structure S3, has the space group P21/c and 36 atoms in its cell. Within 0.1 Å S3 has the symmetry Pcca, so small splittings between sites which that makes alike may be left over from the relaxation.

For reference, Sr2Ge and SrCl2 are relaxed in the same way and put through the same calculation. They made up the lowest mixture of competing phases at 0 K in the learned potential of the structure search. DFT may favour another mixture, so a sample that split could hold other phases, with other spectra.

The cross-sections are calculated for free atoms in their ground configurations, in the Hartree–Fock–Slater model, without relativity. For each electron of a shell l they are σ = (4π²αω/3)[l R(l − 1)² + (l + 1) R(l + 1)²]/(2l + 1), with R the radial dipole integral to the continuum. Each orbital is given the cross-section of the element's outermost shell of that kind. Where the filled s or p shell beneath is in the valence too, states within 6 eV of that deep band's peak are given the deep shell's cross-section instead. A d or f part with no such shell in the valence is mostly the neighbours' tails, and gets no weight.

| Shell | Level in the free atom (eV) | Barns per electron at 1.5 keV | Barns per electron at 6 keV | Radius set for the sphere (Å) | Share inside it |
| --- | --- | --- | --- | --- | --- |
| Cl 3s | -24.7 | 1230 | 44.4 | 1.1 | 0.851 |
| Cl 3p | -12.3 | 378 | 3.89 | 1.1 | 0.719 |
| Ge 4s | -14.4 | 744 | 42.5 | 1.2 | 0.66 |
| Ge 4p | -6.4 | 382 | 9.03 | 1.2 | 0.387 |
| Ge 3d | -39.4 | 1880 | 9.91 | 1.2 | 0.997 |
| Sr 5s | -5.0 | 171 | 10.7 | 1.45 | 0.14 |
| Sr 5p | -2.9 | 72.1 | 2.2 | 1.45 | 0.0359 |
| Sr 4p | -27.7 | 1700 | 52.2 | 1.45 | 0.968 |
| Sr 4d | -4.0 | 280 | 2.1 | 1.45 | 0.616 |
| Sr 4s | -45.0 | 1970 | 124 | 1.45 | 0.99 |

## Sr5Ge2Cl2, polymorph S1, ordering S3

In r²SCAN, on a 4×3×2 mesh, the highest filled level is at 4.2731 eV. The settings and the last cycles are below, and then, as a sample of VASP's projections, those of the highest filled band at the first k-point. The atoms are 8 Cl, 8 Ge, 20 Sr, in that order.

```
ENCUT = 500
ISMEAR = 0
SIGMA = 0.03
METAGGA = R2SCAN
LORBIT = 1
RWIGS = 1.1 1.2 1.45

       N       E                     dE             d eps       ncg     rms          rms(c)
DAV:   7    -0.604790995998E+03    0.19863E-03   -0.12787E-03  6304   0.131E-01    0.395E-01
DAV:   8    -0.604791014575E+03   -0.18577E-04   -0.29845E-04  5872   0.779E-02
   1 F= -.60479101E+03 E0= -.60479101E+03  d E =-.612744E-18

band   184 # energy    4.27312377 # occ.  2.00000000
ion      s     py     pz     px    dxy    dyz    dz2    dxz  x2-y2  fy3x2   fxyz   fyz2    fz3   fxz2   fzx2    fx3    tot
    1  0.000  0.000  0.000  0.001  0.000  0.000  0.000  0.000  0.000  0.000  0.000  0.000  0.000  0.000  0.000  0.000  0.002
    2  0.000  0.000  0.000  0.001  0.000  0.000  0.000  0.000  0.000  0.000  0.000  0.000  0.000  0.000  0.000  0.000  0.002
    3  0.000  0.000  0.000  0.001  0.000  0.000  0.000  0.000  0.000  0.000  0.000  0.000  0.000  0.000  0.000  0.000  0.002
    4  0.000  0.000  0.000  0.001  0.000  0.000  0.000  0.000  0.000  0.000  0.000  0.000  0.000  0.000  0.000  0.000  0.002
    5  0.000  0.000  0.000  0.001  0.000  0.000  0.000  0.000  0.000  0.000  0.000  0.000  0.000  0.000  0.000  0.000  0.002
    6  0.000  0.000  0.000  0.001  0.000  0.000  0.000  0.000  0.000  0.000  0.000  0.000  0.000  0.000  0.000  0.000  0.002
    7  0.000  0.000  0.000  0.001  0.000  0.000  0.000  0.000  0.000  0.000  0.000  0.000  0.000  0.000  0.000  0.000  0.002
    8  0.000  0.000  0.000  0.001  0.000  0.000  0.000  0.000  0.000  0.000  0.000  0.000  0.000  0.000  0.000  0.000  0.002
    9  0.000  0.000  0.001  0.022  0.000  0.000  0.000  0.000  0.000  0.000  0.000  0.000  0.000  0.000  0.000  0.000  0.023
   10  0.000  0.000  0.002  0.022  0.000  0.000  0.000  0.000  0.000  0.000  0.000  0.000  0.000  0.000  0.000  0.000  0.024
   11  0.000  0.000  0.002  0.022  0.000  0.000  0.000  0.000  0.000  0.000  0.000  0.000  0.000  0.000  0.000  0.000  0.024
   12  0.000  0.000  0.001  0.022  0.000  0.000  0.000  0.000  0.000  0.000  0.000  0.000  0.000  0.000  0.000  0.000  0.023
   13  0.000  0.000  0.002  0.022  0.000  0.000  0.000  0.000  0.000  0.000  0.000  0.000  0.000  0.000  0.000  0.000  0.024
   14  0.000  0.000  0.001  0.022  0.000  0.000  0.000  0.000  0.000  0.000  0.000  0.000  0.000  0.000  0.000  0.000  0.023
   15  0.000  0.000  0.001  0.022  0.000  0.000  0.000  0.000  0.000  0.000  0.000  0.000  0.000  0.000  0.000  0.000  0.023
   16  0.000  0.000  0.002  0.022  0.000  0.000  0.000  0.000  0.000  0.000  0.000  0.000  0.000  0.000  0.000  0.000  0.024
   17  0.000  0.000  0.000  0.001  0.003  0.000  0.000  0.000  0.000  0.000  0.000  0.000  0.000  0.000  0.000  0.000  0.005
   18  0.000  0.000  0.000  0.001  0.003  0.000  0.000  0.000  0.000  0.000  0.000  0.000  0.000  0.000  0.000  0.000  0.005
   19  0.000  0.000  0.000  0.001  0.003  0.000  0.000  0.000  0.000  0.000  0.000  0.000  0.000  0.000  0.000  0.000  0.005
   20  0.000  0.000  0.000  0.001  0.003  0.000  0.000  0.000  0.000  0.000  0.000  0.000  0.000  0.000  0.000  0.000  0.005
   21  0.000  0.000  0.000  0.000  0.000  0.003  0.000  0.001  0.000  0.000  0.000  0.000  0.000  0.000  0.000  0.000  0.005
   22  0.000  0.000  0.000  0.000  0.000  0.009  0.000  0.000  0.000  0.000  0.000  0.000  0.000  0.000  0.000  0.000  0.009
   23  0.000  0.000  0.000  0.000  0.000  0.003  0.000  0.001  0.000  0.000  0.000  0.000  0.000  0.000  0.000  0.000  0.005
   24  0.000  0.000  0.000  0.000  0.000  0.009  0.000  0.000  0.000  0.000  0.000  0.000  0.000  0.000  0.000  0.000  0.009
   25  0.000  0.000  0.002  0.000  0.000  0.000  0.000  0.003  0.000  0.000  0.000  0.000  0.000  0.000  0.000  0.000  0.006
   26  0.000  0.000  0.002  0.000  0.000  0.000  0.000  0.003  0.000  0.000  0.000  0.000  0.000  0.000  0.000  0.000  0.006
   27  0.000  0.000  0.000  0.001  0.003  0.000  0.000  0.000  0.000  0.000  0.000  0.000  0.000  0.000  0.000  0.000  0.005
   28  0.000  0.000  0.000  0.001  0.003  0.000  0.000  0.000  0.000  0.000  0.000  0.000  0.000  0.000  0.000  0.000  0.005
   29  0.000  0.000  0.000  0.001  0.003  0.000  0.000  0.000  0.000  0.000  0.000  0.000  0.000  0.000  0.000  0.000  0.005
   30  0.000  0.000  0.000  0.001  0.003  0.000  0.000  0.000  0.000  0.000  0.000  0.000  0.000  0.000  0.000  0.000  0.005
   31  0.000  0.000  0.000  0.000  0.000  0.009  0.000  0.000  0.000  0.000  0.000  0.000  0.000  0.000  0.000  0.000  0.009
   32  0.000  0.000  0.000  0.000  0.000  0.003  0.000  0.001  0.000  0.000  0.000  0.000  0.000  0.000  0.000  0.000  0.005
   33  0.000  0.000  0.000  0.000  0.000  0.009  0.000  0.000  0.000  0.000  0.000  0.000  0.000  0.000  0.000  0.000  0.009
   34  0.000  0.000  0.000  0.000  0.000  0.003  0.000  0.001  0.000  0.000  0.000  0.000  0.000  0.000  0.000  0.000  0.005
   35  0.000  0.000  0.002  0.000  0.000  0.000  0.000  0.003  0.000  0.000  0.000  0.000  0.000  0.000  0.000  0.000  0.006
   36  0.000  0.000  0.002  0.000  0.000  0.000  0.000  0.003  0.000  0.000  0.000  0.000  0.000  0.000  0.000  0.000  0.006
tot    0.000  0.005  0.023  0.188  0.025  0.047  0.002  0.020  0.001  0.000  0.000  0.001  0.001  0.000  0.000  0.001  0.317
```

In LAK, on a 4×3×2 mesh, the highest filled level is at 4.3893 eV. The settings and the last cycles are below, and then, as a sample of VASP's projections, those of the highest filled band at the first k-point. The atoms are 8 Cl, 8 Ge, 20 Sr, in that order.

```
ENCUT = 500
ISMEAR = 0
SIGMA = 0.03
METAGGA = LAK
LORBIT = 1
RWIGS = 1.1 1.2 1.45

       N       E                     dE             d eps       ncg     rms          rms(c)
DAV:  15     0.360084403165E+03   -0.49690E-04   -0.57888E-05  3560   0.411E-02    0.903E-02
DAV:  16     0.360084399373E+03   -0.37922E-05   -0.13568E-05  3152   0.380E-02
   1 F= 0.36008440E+03 E0= 0.36008440E+03  d E =-.210444E-20

band   184 # energy    4.38932924 # occ.  2.00000000
ion      s     py     pz     px    dxy    dyz    dz2    dxz  x2-y2  fy3x2   fxyz   fyz2    fz3   fxz2   fzx2    fx3    tot
    1  0.000  0.000  0.000  0.001  0.000  0.000  0.000  0.000  0.000  0.000  0.000  0.000  0.000  0.000  0.000  0.000  0.002
    2  0.000  0.000  0.000  0.001  0.000  0.000  0.000  0.000  0.000  0.000  0.000  0.000  0.000  0.000  0.000  0.000  0.002
    3  0.000  0.000  0.000  0.001  0.000  0.000  0.000  0.000  0.000  0.000  0.000  0.000  0.000  0.000  0.000  0.000  0.002
    4  0.000  0.000  0.000  0.001  0.000  0.000  0.000  0.000  0.000  0.000  0.000  0.000  0.000  0.000  0.000  0.000  0.002
    5  0.000  0.000  0.000  0.001  0.000  0.000  0.000  0.000  0.000  0.000  0.000  0.000  0.000  0.000  0.000  0.000  0.002
    6  0.000  0.000  0.000  0.001  0.000  0.000  0.000  0.000  0.000  0.000  0.000  0.000  0.000  0.000  0.000  0.000  0.002
    7  0.000  0.000  0.000  0.001  0.000  0.000  0.000  0.000  0.000  0.000  0.000  0.000  0.000  0.000  0.000  0.000  0.002
    8  0.000  0.000  0.000  0.001  0.000  0.000  0.000  0.000  0.000  0.000  0.000  0.000  0.000  0.000  0.000  0.000  0.002
    9  0.000  0.000  0.001  0.021  0.000  0.000  0.000  0.000  0.000  0.000  0.000  0.000  0.000  0.000  0.000  0.000  0.022
   10  0.000  0.000  0.002  0.020  0.000  0.000  0.000  0.000  0.000  0.000  0.000  0.000  0.000  0.000  0.000  0.000  0.022
   11  0.000  0.000  0.002  0.020  0.000  0.000  0.000  0.000  0.000  0.000  0.000  0.000  0.000  0.000  0.000  0.000  0.022
   12  0.000  0.000  0.001  0.021  0.000  0.000  0.000  0.000  0.000  0.000  0.000  0.000  0.000  0.000  0.000  0.000  0.022
   13  0.000  0.000  0.002  0.020  0.000  0.000  0.000  0.000  0.000  0.000  0.000  0.000  0.000  0.000  0.000  0.000  0.022
   14  0.000  0.000  0.001  0.021  0.000  0.000  0.000  0.000  0.000  0.000  0.000  0.000  0.000  0.000  0.000  0.000  0.022
   15  0.000  0.000  0.001  0.021  0.000  0.000  0.000  0.000  0.000  0.000  0.000  0.000  0.000  0.000  0.000  0.000  0.022
   16  0.000  0.000  0.002  0.020  0.000  0.000  0.000  0.000  0.000  0.000  0.000  0.000  0.000  0.000  0.000  0.000  0.022
   17  0.000  0.000  0.000  0.001  0.003  0.000  0.000  0.000  0.000  0.000  0.000  0.000  0.000  0.000  0.000  0.000  0.005
   18  0.000  0.000  0.000  0.001  0.003  0.000  0.000  0.000  0.000  0.000  0.000  0.000  0.000  0.000  0.000  0.000  0.005
   19  0.000  0.000  0.000  0.001  0.003  0.000  0.000  0.000  0.000  0.000  0.000  0.000  0.000  0.000  0.000  0.000  0.005
   20  0.000  0.000  0.000  0.001  0.003  0.000  0.000  0.000  0.000  0.000  0.000  0.000  0.000  0.000  0.000  0.000  0.005
   21  0.000  0.000  0.000  0.000  0.000  0.003  0.000  0.001  0.000  0.000  0.000  0.000  0.000  0.000  0.000  0.000  0.005
   22  0.000  0.000  0.000  0.000  0.000  0.009  0.000  0.000  0.000  0.000  0.000  0.000  0.000  0.000  0.000  0.000  0.009
   23  0.000  0.000  0.000  0.000  0.000  0.003  0.000  0.001  0.000  0.000  0.000  0.000  0.000  0.000  0.000  0.000  0.005
   24  0.000  0.000  0.000  0.000  0.000  0.009  0.000  0.000  0.000  0.000  0.000  0.000  0.000  0.000  0.000  0.000  0.009
   25  0.000  0.000  0.002  0.000  0.000  0.000  0.000  0.004  0.000  0.000  0.000  0.000  0.000  0.000  0.000  0.000  0.006
   26  0.000  0.000  0.002  0.000  0.000  0.000  0.000  0.004  0.000  0.000  0.000  0.000  0.000  0.000  0.000  0.000  0.006
   27  0.000  0.000  0.000  0.001  0.003  0.000  0.000  0.000  0.000  0.000  0.000  0.000  0.000  0.000  0.000  0.000  0.005
   28  0.000  0.000  0.000  0.001  0.003  0.000  0.000  0.000  0.000  0.000  0.000  0.000  0.000  0.000  0.000  0.000  0.005
   29  0.000  0.000  0.000  0.001  0.003  0.000  0.000  0.000  0.000  0.000  0.000  0.000  0.000  0.000  0.000  0.000  0.005
   30  0.000  0.000  0.000  0.001  0.003  0.000  0.000  0.000  0.000  0.000  0.000  0.000  0.000  0.000  0.000  0.000  0.005
   31  0.000  0.000  0.000  0.000  0.000  0.009  0.000  0.000  0.000  0.000  0.000  0.000  0.000  0.000  0.000  0.000  0.009
   32  0.000  0.000  0.000  0.000  0.000  0.003  0.000  0.001  0.000  0.000  0.000  0.000  0.000  0.000  0.000  0.000  0.005
   33  0.000  0.000  0.000  0.000  0.000  0.009  0.000  0.000  0.000  0.000  0.000  0.000  0.000  0.000  0.000  0.000  0.009
   34  0.000  0.000  0.000  0.000  0.000  0.003  0.000  0.001  0.000  0.000  0.000  0.000  0.000  0.000  0.000  0.000  0.005
   35  0.000  0.000  0.002  0.000  0.000  0.000  0.000  0.004  0.000  0.000  0.000  0.000  0.000  0.000  0.000  0.000  0.006
   36  0.000  0.000  0.002  0.000  0.000  0.000  0.000  0.004  0.000  0.000  0.000  0.000  0.000  0.000  0.000  0.000  0.006
tot    0.000  0.005  0.023  0.179  0.026  0.047  0.002  0.022  0.001  0.000  0.000  0.001  0.001  0.000  0.000  0.001  0.309
```

The filled states of r²SCAN, per eV and atom, summed from VASP's projections with a Gaussian of standard deviation 0.15 eV, and the two spectra in barns per eV and atom, are below. Rows with next to no filled states are left out.

| Binding energy (eV) | Cl s | Cl p | Ge s | Ge p | Ge d | Sr s | Sr p | Sr d | At 1.5 keV | At 6 keV |
| --- | --- | --- | --- | --- | --- | --- | --- | --- | --- | --- |
| -0.2 | 0.000 | 0.000 | 0.000 | 0.001 | 0.000 | 0.000 | 0.000 | 0.001 | 9.87 | 0.223 |
| 0.0 | 0.000 | 0.000 | 0.000 | 0.011 | 0.000 | 0.000 | 0.001 | 0.006 | 33.6 | 0.763 |
| 0.2 | 0.000 | 0.001 | 0.000 | 0.047 | 0.000 | 0.001 | 0.006 | 0.025 | 77.8 | 1.78 |
| 0.4 | 0.000 | 0.002 | 0.000 | 0.084 | 0.000 | 0.001 | 0.012 | 0.043 | 137 | 3.18 |
| 0.6 | 0.000 | 0.003 | 0.001 | 0.129 | 0.000 | 0.003 | 0.019 | 0.065 | 201 | 4.77 |
| 0.8 | 0.000 | 0.005 | 0.002 | 0.181 | 0.000 | 0.007 | 0.027 | 0.087 | 247 | 6.01 |
| 1.0 | 0.001 | 0.007 | 0.003 | 0.166 | 0.000 | 0.012 | 0.025 | 0.075 | 247 | 6.21 |
| 1.2 | 0.001 | 0.007 | 0.002 | 0.123 | 0.000 | 0.014 | 0.018 | 0.053 | 210 | 5.51 |
| 1.4 | 0.001 | 0.007 | 0.002 | 0.085 | 0.000 | 0.014 | 0.012 | 0.033 | 174 | 4.86 |
| 1.6 | 0.001 | 0.008 | 0.003 | 0.084 | 0.000 | 0.020 | 0.012 | 0.028 | 166 | 4.94 |
| 1.8 | 0.002 | 0.010 | 0.003 | 0.108 | 0.000 | 0.031 | 0.015 | 0.034 | 164 | 5.07 |
| 2.0 | 0.001 | 0.007 | 0.002 | 0.083 | 0.000 | 0.026 | 0.011 | 0.025 | 128 | 4.01 |
| 2.2 | 0.000 | 0.002 | 0.000 | 0.020 | 0.000 | 0.007 | 0.003 | 0.006 | 65.3 | 2.07 |
| 2.4 | 0.000 | 0.000 | 0.000 | 0.001 | 0.000 | 0.000 | 0.000 | 0.000 | 20.2 | 0.644 |
| 5.2 | 0.000 | 0.001 | 0.000 | 0.000 | 0.000 | 0.000 | 0.000 | 0.000 | 8.93 | 0.101 |
| 5.4 | 0.000 | 0.020 | 0.000 | 0.000 | 0.000 | 0.000 | 0.000 | 0.000 | 37.9 | 0.435 |
| 5.6 | 0.000 | 0.150 | 0.000 | 0.000 | 0.000 | 0.000 | 0.001 | 0.003 | 100 | 1.18 |
| 5.8 | 0.000 | 0.351 | 0.002 | 0.000 | 0.000 | 0.001 | 0.004 | 0.006 | 177 | 2.14 |
| 6.0 | 0.001 | 0.475 | 0.004 | 0.000 | 0.000 | 0.001 | 0.006 | 0.008 | 228 | 2.86 |
| 6.2 | 0.001 | 0.352 | 0.004 | 0.000 | 0.000 | 0.001 | 0.005 | 0.006 | 255 | 3.4 |
| 6.4 | 0.000 | 0.480 | 0.010 | 0.000 | 0.000 | 0.003 | 0.012 | 0.011 | 301 | 4.35 |
| 6.6 | 0.000 | 0.633 | 0.018 | 0.000 | 0.000 | 0.004 | 0.017 | 0.014 | 350 | 5.61 |
| 6.8 | 0.001 | 0.544 | 0.031 | 0.000 | 0.000 | 0.004 | 0.015 | 0.011 | 364 | 7.23 |
| 7.0 | 0.001 | 0.429 | 0.076 | 0.000 | 0.000 | 0.004 | 0.013 | 0.011 | 365 | 10.4 |
| 7.2 | 0.000 | 0.175 | 0.217 | 0.000 | 0.000 | 0.004 | 0.013 | 0.010 | 374 | 15 |
| 7.4 | 0.000 | 0.064 | 0.317 | 0.000 | 0.000 | 0.006 | 0.015 | 0.009 | 359 | 17.2 |
| 7.6 | 0.000 | 0.029 | 0.218 | 0.000 | 0.000 | 0.007 | 0.009 | 0.004 | 277 | 14.2 |
| 7.8 | 0.000 | 0.011 | 0.107 | 0.000 | 0.000 | 0.005 | 0.004 | 0.001 | 160 | 8.47 |
| 8.0 | 0.000 | 0.002 | 0.025 | 0.000 | 0.000 | 0.001 | 0.001 | 0.000 | 66.8 | 3.57 |
| 8.2 | 0.000 | 0.000 | 0.002 | 0.000 | 0.000 | 0.000 | 0.000 | 0.000 | 18.7 | 1.01 |
| 17.6 | 0.010 | 0.000 | 0.000 | 0.000 | 0.000 | 0.000 | 0.010 | 0.000 | 238 | 7.86 |
| 17.8 | 0.156 | 0.000 | 0.000 | 0.000 | 0.000 | 0.000 | 0.157 | 0.000 | 718 | 23.5 |
| 18.0 | 0.471 | 0.000 | 0.000 | 0.000 | 0.000 | 0.000 | 0.504 | 0.000 | 1450 | 46.8 |
| 18.2 | 0.287 | 0.000 | 0.000 | 0.000 | 0.000 | 0.000 | 0.866 | 0.000 | 2450 | 76.9 |
| 18.4 | 0.056 | 0.000 | 0.000 | 0.000 | 0.000 | 0.000 | 2.098 | 0.000 | 3810 | 118 |
| 18.6 | 0.039 | 0.001 | 0.000 | 0.000 | 0.000 | 0.000 | 3.223 | 0.000 | 5090 | 157 |
| 18.8 | 0.046 | 0.001 | 0.001 | 0.000 | 0.000 | 0.000 | 3.615 | 0.000 | 5360 | 165 |
| 19.0 | 0.083 | 0.001 | 0.001 | 0.000 | 0.000 | 0.000 | 2.542 | 0.000 | 4310 | 133 |
| 19.2 | 0.128 | 0.001 | 0.000 | 0.000 | 0.000 | 0.000 | 1.145 | 0.000 | 2740 | 84.8 |
| 19.4 | 0.182 | 0.000 | 0.000 | 0.000 | 0.000 | 0.000 | 0.577 | 0.000 | 1550 | 48.8 |
| 19.6 | 0.158 | 0.000 | 0.000 | 0.000 | 0.000 | 0.000 | 0.357 | 0.000 | 845 | 26.9 |
| 19.8 | 0.037 | 0.000 | 0.000 | 0.000 | 0.000 | 0.000 | 0.080 | 0.000 | 373 | 11.9 |
| 20.0 | 0.002 | 0.000 | 0.000 | 0.000 | 0.000 | 0.000 | 0.004 | 0.000 | 109 | 3.49 |
| 23.2 | 0.000 | 0.000 | 0.000 | 0.000 | 0.050 | 0.000 | 0.000 | 0.000 | 1240 | 6.54 |
| 23.4 | 0.000 | 0.000 | 0.000 | 0.000 | 1.252 | 0.000 | 0.000 | 0.000 | 3790 | 20 |
| 23.6 | 0.000 | 0.000 | 0.000 | 0.000 | 5.321 | 0.000 | 0.000 | 0.000 | 6270 | 33.1 |
| 23.8 | 0.000 | 0.000 | 0.000 | 0.000 | 3.870 | 0.000 | 0.000 | 0.000 | 5620 | 29.6 |
| 24.0 | 0.000 | 0.000 | 0.000 | 0.000 | 0.482 | 0.000 | 0.000 | 0.000 | 2720 | 14.3 |
| 24.2 | 0.000 | 0.000 | 0.000 | 0.000 | 0.010 | 0.000 | 0.000 | 0.000 | 712 | 3.76 |

The peaks at 1.5 keV are below. A peak's place in LAK is the energy that has the same share of the electrons above it.

| Phase | Binding energy (eV) | In LAK (eV) | Height (b/eV per atom) | Made of |
| --- | --- | --- | --- | --- |
| S3 | 0.9 ± <0.1 | 0.9 | 253 | Ge p 61%, Sr p 19%, Sr d 13% |
| S3 | 7.2 ± <0.1 | 7.2 | 374 | Ge s 58%, Cl p 32% |
| S3 | 18.7 ± 0.1 | 18.8 | 5400 | Sr p 98% |
| S3 | 23.7 ± 0.2 | 23.9 | 6410 | Ge d 100% |

## Sr2Ge, a competing phase

In r²SCAN, on a 5×4×3 mesh, the highest filled level is at 3.2735 eV. The settings and the last cycles are below, and then, as a sample of VASP's projections, those of the highest filled band at the first k-point. The atoms are 4 Ge, 8 Sr, in that order.

```
ENCUT = 500
ISMEAR = 0
SIGMA = 0.03
METAGGA = R2SCAN
LORBIT = 1
RWIGS = 1.2 1.45

       N       E                     dE             d eps       ncg     rms          rms(c)
DAV:   6    -0.221846546511E+03    0.18345E-03   -0.10052E-03  4024   0.176E-01    0.848E-02
DAV:   7    -0.221846539332E+03    0.71787E-05   -0.90902E-05  2960   0.560E-02
   1 F= -.22184654E+03 E0= -.22184654E+03  d E =-.398403E-19

band    68 # energy    3.27353665 # occ.  2.00000000
ion      s     py     pz     px    dxy    dyz    dz2    dxz  x2-y2  fy3x2   fxyz   fyz2    fz3   fxz2   fzx2    fx3    tot
    1  0.000  0.059  0.000  0.000  0.000  0.000  0.000  0.000  0.000  0.000  0.000  0.000  0.000  0.000  0.000  0.000  0.059
    2  0.000  0.059  0.000  0.000  0.000  0.000  0.000  0.000  0.000  0.000  0.000  0.000  0.000  0.000  0.000  0.000  0.059
    3  0.000  0.059  0.000  0.000  0.000  0.000  0.000  0.000  0.000  0.000  0.000  0.000  0.000  0.000  0.000  0.000  0.059
    4  0.000  0.059  0.000  0.000  0.000  0.000  0.000  0.000  0.000  0.000  0.000  0.000  0.000  0.000  0.000  0.000  0.059
    5  0.000  0.007  0.000  0.000  0.001  0.004  0.000  0.000  0.000  0.000  0.000  0.000  0.000  0.000  0.000  0.000  0.013
    6  0.000  0.007  0.000  0.000  0.001  0.004  0.000  0.000  0.000  0.000  0.000  0.000  0.000  0.000  0.000  0.000  0.013
    7  0.000  0.007  0.000  0.000  0.001  0.004  0.000  0.000  0.000  0.000  0.000  0.000  0.000  0.000  0.000  0.000  0.013
    8  0.000  0.007  0.000  0.000  0.001  0.004  0.000  0.000  0.000  0.000  0.000  0.000  0.000  0.000  0.000  0.000  0.013
    9  0.000  0.006  0.000  0.000  0.001  0.001  0.000  0.000  0.000  0.000  0.000  0.000  0.000  0.000  0.000  0.000  0.008
   10  0.000  0.006  0.000  0.000  0.001  0.001  0.000  0.000  0.000  0.000  0.000  0.000  0.000  0.000  0.000  0.000  0.008
   11  0.000  0.006  0.000  0.000  0.001  0.001  0.000  0.000  0.000  0.000  0.000  0.000  0.000  0.000  0.000  0.000  0.008
   12  0.000  0.006  0.000  0.000  0.001  0.001  0.000  0.000  0.000  0.000  0.000  0.000  0.000  0.000  0.000  0.000  0.008
tot    0.000  0.287  0.000  0.000  0.006  0.022  0.000  0.000  0.000  0.002  0.001  0.001  0.000  0.000  0.000  0.000  0.319
```

In LAK, on a 5×4×3 mesh, the highest filled level is at 3.3916 eV. The settings and the last cycles are below, and then, as a sample of VASP's projections, those of the highest filled band at the first k-point. The atoms are 4 Ge, 8 Sr, in that order.

```
ENCUT = 500
ISMEAR = 0
SIGMA = 0.03
METAGGA = LAK
LORBIT = 1
RWIGS = 1.2 1.45

       N       E                     dE             d eps       ncg     rms          rms(c)
DAV:  24     0.164315465864E+03    0.30812E-04   -0.13482E-04  2544   0.560E-02    0.173E-02
DAV:  25     0.164315455551E+03   -0.10312E-04   -0.16291E-05  1912   0.338E-02
   1 F= 0.16431546E+03 E0= 0.16431546E+03  d E =-.345803E-24

band    68 # energy    3.39159541 # occ.  2.00000000
ion      s     py     pz     px    dxy    dyz    dz2    dxz  x2-y2  fy3x2   fxyz   fyz2    fz3   fxz2   fzx2    fx3    tot
    1  0.000  0.000  0.000  0.056  0.000  0.000  0.000  0.000  0.000  0.000  0.000  0.000  0.000  0.000  0.000  0.000  0.056
    2  0.000  0.000  0.000  0.056  0.000  0.000  0.000  0.000  0.000  0.000  0.000  0.000  0.000  0.000  0.000  0.000  0.056
    3  0.000  0.000  0.000  0.056  0.000  0.000  0.000  0.000  0.000  0.000  0.000  0.000  0.000  0.000  0.000  0.000  0.056
    4  0.000  0.000  0.000  0.056  0.000  0.000  0.000  0.000  0.000  0.000  0.000  0.000  0.000  0.000  0.000  0.000  0.056
    5  0.000  0.000  0.000  0.000  0.000  0.000  0.008  0.001  0.011  0.000  0.000  0.000  0.000  0.000  0.000  0.000  0.021
    6  0.000  0.000  0.000  0.000  0.000  0.000  0.008  0.001  0.011  0.000  0.000  0.000  0.000  0.000  0.000  0.000  0.021
    7  0.000  0.000  0.000  0.000  0.000  0.000  0.008  0.001  0.011  0.000  0.000  0.000  0.000  0.000  0.000  0.000  0.021
    8  0.000  0.000  0.000  0.000  0.000  0.000  0.008  0.001  0.011  0.000  0.000  0.000  0.000  0.000  0.000  0.000  0.021
    9  0.000  0.000  0.000  0.002  0.000  0.000  0.006  0.001  0.000  0.000  0.000  0.000  0.000  0.000  0.000  0.000  0.010
   10  0.000  0.000  0.000  0.002  0.000  0.000  0.006  0.001  0.000  0.000  0.000  0.000  0.000  0.000  0.000  0.000  0.010
   11  0.000  0.000  0.000  0.002  0.000  0.000  0.006  0.001  0.000  0.000  0.000  0.000  0.000  0.000  0.000  0.000  0.010
   12  0.000  0.000  0.000  0.002  0.000  0.000  0.006  0.001  0.000  0.000  0.000  0.000  0.000  0.000  0.000  0.000  0.010
tot    0.001  0.000  0.001  0.234  0.000  0.000  0.058  0.008  0.045  0.000  0.000  0.000  0.001  0.001  0.000  0.002  0.351
```

The filled states of r²SCAN, per eV and atom, summed from VASP's projections with a Gaussian of standard deviation 0.15 eV, and the two spectra in barns per eV and atom, are below. Rows with next to no filled states are left out.

| Binding energy (eV) | Ge s | Ge p | Ge d | Sr s | Sr p | Sr d | At 1.5 keV | At 6 keV |
| --- | --- | --- | --- | --- | --- | --- | --- | --- |
| -0.2 | 0.000 | 0.005 | 0.000 | 0.000 | 0.001 | 0.002 | 35.2 | 0.822 |
| 0.0 | 0.000 | 0.044 | 0.000 | 0.001 | 0.006 | 0.017 | 114 | 2.67 |
| 0.2 | 0.001 | 0.168 | 0.000 | 0.002 | 0.022 | 0.071 | 247 | 5.79 |
| 0.4 | 0.001 | 0.291 | 0.000 | 0.005 | 0.042 | 0.128 | 374 | 8.84 |
| 0.6 | 0.001 | 0.312 | 0.000 | 0.009 | 0.048 | 0.142 | 418 | 10.1 |
| 0.8 | 0.001 | 0.249 | 0.000 | 0.015 | 0.042 | 0.110 | 361 | 8.96 |
| 1.0 | 0.001 | 0.132 | 0.000 | 0.014 | 0.025 | 0.053 | 250 | 6.52 |
| 1.2 | 0.002 | 0.064 | 0.000 | 0.012 | 0.013 | 0.021 | 160 | 4.54 |
| 1.4 | 0.004 | 0.052 | 0.000 | 0.015 | 0.009 | 0.018 | 133 | 4.19 |
| 1.6 | 0.007 | 0.076 | 0.000 | 0.026 | 0.011 | 0.026 | 160 | 5.34 |
| 1.8 | 0.008 | 0.115 | 0.000 | 0.046 | 0.017 | 0.036 | 193 | 6.63 |
| 2.0 | 0.007 | 0.113 | 0.000 | 0.050 | 0.016 | 0.034 | 180 | 6.24 |
| 2.2 | 0.003 | 0.050 | 0.000 | 0.024 | 0.007 | 0.014 | 113 | 3.97 |
| 2.4 | 0.000 | 0.007 | 0.000 | 0.003 | 0.001 | 0.002 | 45.3 | 1.6 |
| 6.6 | 0.003 | 0.000 | 0.000 | 0.000 | 0.000 | 0.000 | 68.1 | 3.72 |
| 6.8 | 0.089 | 0.000 | 0.000 | 0.001 | 0.004 | 0.003 | 235 | 12.9 |
| 7.0 | 0.488 | 0.000 | 0.000 | 0.004 | 0.023 | 0.013 | 459 | 25.2 |
| 7.2 | 0.592 | 0.000 | 0.000 | 0.008 | 0.027 | 0.014 | 522 | 28.6 |
| 7.4 | 0.255 | 0.000 | 0.000 | 0.007 | 0.010 | 0.004 | 365 | 20.1 |
| 7.6 | 0.088 | 0.000 | 0.000 | 0.004 | 0.002 | 0.001 | 172 | 9.55 |
| 7.8 | 0.021 | 0.000 | 0.000 | 0.001 | 0.000 | 0.000 | 59.9 | 3.34 |
| 8.0 | 0.002 | 0.000 | 0.000 | 0.000 | 0.000 | 0.000 | 15.5 | 0.87 |
| 17.4 | 0.000 | 0.000 | 0.000 | 0.000 | 0.015 | 0.000 | 576 | 17.7 |
| 17.6 | 0.000 | 0.000 | 0.000 | 0.000 | 0.482 | 0.000 | 2110 | 64.8 |
| 17.8 | 0.001 | 0.001 | 0.001 | 0.000 | 3.072 | 0.000 | 4470 | 137 |
| 18.0 | 0.002 | 0.001 | 0.001 | 0.000 | 4.275 | 0.000 | 5990 | 184 |
| 18.2 | 0.001 | 0.000 | 0.000 | 0.000 | 2.877 | 0.000 | 6310 | 194 |
| 18.4 | 0.001 | 0.000 | 0.000 | 0.000 | 4.545 | 0.000 | 5940 | 182 |
| 18.6 | 0.001 | 0.000 | 0.000 | 0.000 | 2.623 | 0.000 | 4200 | 129 |
| 18.8 | 0.000 | 0.000 | 0.000 | 0.000 | 0.321 | 0.000 | 1840 | 56.3 |
| 19.0 | 0.000 | 0.000 | 0.000 | 0.000 | 0.008 | 0.000 | 459 | 14.1 |
| 23.0 | 0.000 | 0.000 | 0.058 | 0.000 | 0.000 | 0.000 | 1710 | 9.01 |
| 23.2 | 0.000 | 0.000 | 1.630 | 0.000 | 0.000 | 0.000 | 5430 | 28.6 |
| 23.4 | 0.000 | 0.000 | 7.726 | 0.000 | 0.000 | 0.000 | 9310 | 49.1 |
| 23.6 | 0.000 | 0.000 | 6.205 | 0.000 | 0.000 | 0.000 | 8630 | 45.5 |
| 23.8 | 0.000 | 0.000 | 0.844 | 0.000 | 0.000 | 0.000 | 4320 | 22.8 |
| 24.0 | 0.000 | 0.000 | 0.019 | 0.000 | 0.000 | 0.000 | 1170 | 6.16 |

The peaks at 1.5 keV are below. A peak's place in LAK is the energy that has the same share of the electrons above it.

| Phase | Binding energy (eV) | In LAK (eV) | Height (b/eV per atom) | Made of |
| --- | --- | --- | --- | --- |
| Sr2Ge | 0.6 ± <0.1 | 0.6 | 418 | Ge p 64%, Sr p 20%, Sr d 13% |
| Sr2Ge | 1.9 ± 0.1 | 2.0 | 195 | Ge p 49%, Sr s 25%, Sr p 15% |
| Sr2Ge | 7.1 ± <0.1 | 7.1 | 523 | Ge s 91% |
| Sr2Ge | 18.2 ± 0.1 | 18.3 | 6310 | Sr p 100% |
| Sr2Ge | 23.5 ± 0.2 | 23.7 | 9680 | Ge d 100% |

## SrCl2, a competing phase

In r²SCAN, on a 7×7×7 mesh, the highest filled level is at 0.7478 eV. The settings and the last cycles are below, and then, as a sample of VASP's projections, those of the highest filled band at the first k-point. The atoms are 2 Cl, 1 Sr, in that order.

```
ENCUT = 500
ISMEAR = 0
SIGMA = 0.03
METAGGA = R2SCAN
LORBIT = 1
RWIGS = 1.1 1.45

       N       E                     dE             d eps       ncg     rms          rms(c)
DAV:   5    -0.404255415732E+02   -0.36213E-04   -0.59603E-05  1792   0.472E-02    0.125E-01
DAV:   6    -0.404255425738E+02   -0.10006E-05   -0.33070E-06  1568   0.101E-02
   1 F= -.40425543E+02 E0= -.40425543E+02  d E =-.609242E-29

band    12 # energy    0.43402446 # occ.  2.00000000
ion      s     py     pz     px    dxy    dyz    dz2    dxz  x2-y2  fy3x2   fxyz   fyz2    fz3   fxz2   fzx2    fx3    tot
    1  0.000  0.108  0.108  0.108  0.000  0.000  0.000  0.000  0.000  0.000  0.000  0.000  0.000  0.000  0.000  0.000  0.323
    2  0.000  0.108  0.108  0.108  0.000  0.000  0.000  0.000  0.000  0.000  0.000  0.000  0.000  0.000  0.000  0.000  0.323
    3  0.000  0.003  0.003  0.003  0.000  0.000  0.000  0.000  0.000  0.001  0.000  0.000  0.001  0.000  0.000  0.001  0.012
tot    0.000  0.218  0.218  0.218  0.000  0.000  0.000  0.000  0.000  0.001  0.000  0.000  0.001  0.000  0.000  0.001  0.658
```

In LAK, on a 7×7×7 mesh, the highest filled level is at 0.7005 eV. The settings and the last cycles are below, and then, as a sample of VASP's projections, those of the highest filled band at the first k-point. The atoms are 2 Cl, 1 Sr, in that order.

```
ENCUT = 500
ISMEAR = 0
SIGMA = 0.03
METAGGA = LAK
LORBIT = 1
RWIGS = 1.1 1.45

       N       E                     dE             d eps       ncg     rms          rms(c)
DAV:   7     0.770636952229E+01    0.32302E-05   -0.56793E-05  1584   0.407E-02    0.311E-02
DAV:   8     0.770636667436E+01   -0.28479E-05   -0.24230E-06  1776   0.935E-03
   1 F= 0.77063667E+01 E0= 0.77063667E+01  d E =-.297119E-27

band    12 # energy    0.39033334 # occ.  2.00000000
ion      s     py     pz     px    dxy    dyz    dz2    dxz  x2-y2  fy3x2   fxyz   fyz2    fz3   fxz2   fzx2    fx3    tot
    1  0.000  0.108  0.108  0.108  0.000  0.000  0.000  0.000  0.000  0.000  0.000  0.000  0.000  0.000  0.000  0.000  0.323
    2  0.000  0.108  0.108  0.108  0.000  0.000  0.000  0.000  0.000  0.000  0.000  0.000  0.000  0.000  0.000  0.000  0.323
    3  0.000  0.003  0.003  0.003  0.000  0.000  0.000  0.000  0.000  0.001  0.000  0.000  0.001  0.000  0.000  0.001  0.011
tot    0.000  0.218  0.218  0.218  0.000  0.000  0.000  0.000  0.000  0.001  0.000  0.000  0.001  0.000  0.000  0.001  0.658
```

The filled states of r²SCAN, per eV and atom, summed from VASP's projections with a Gaussian of standard deviation 0.15 eV, and the two spectra in barns per eV and atom, are below. Rows with next to no filled states are left out.

| Binding energy (eV) | Cl s | Cl p | Sr s | Sr p | Sr d | At 1.5 keV | At 6 keV |
| --- | --- | --- | --- | --- | --- | --- | --- |
| -0.4 | 0.000 | 0.002 | 0.000 | 0.000 | 0.000 | 17.3 | 0.181 |
| -0.2 | 0.000 | 0.039 | 0.000 | 0.000 | 0.000 | 79.2 | 0.839 |
| 0.0 | 0.000 | 0.286 | 0.000 | 0.001 | 0.003 | 235 | 2.51 |
| 0.2 | 0.001 | 0.923 | 0.000 | 0.005 | 0.015 | 458 | 4.97 |
| 0.4 | 0.002 | 1.386 | 0.001 | 0.011 | 0.026 | 610 | 6.72 |
| 0.6 | 0.003 | 1.123 | 0.001 | 0.012 | 0.020 | 605 | 6.81 |
| 0.8 | 0.003 | 0.848 | 0.001 | 0.011 | 0.015 | 526 | 6.07 |
| 1.0 | 0.004 | 0.839 | 0.002 | 0.013 | 0.014 | 458 | 5.42 |
| 1.2 | 0.003 | 0.620 | 0.002 | 0.010 | 0.012 | 421 | 5.09 |
| 1.4 | 0.004 | 0.712 | 0.004 | 0.011 | 0.017 | 440 | 5.4 |
| 1.6 | 0.004 | 0.836 | 0.005 | 0.014 | 0.024 | 517 | 6.43 |
| 1.8 | 0.004 | 1.099 | 0.007 | 0.022 | 0.030 | 605 | 7.6 |
| 2.0 | 0.003 | 1.234 | 0.008 | 0.028 | 0.035 | 605 | 7.69 |
| 2.2 | 0.002 | 0.814 | 0.009 | 0.018 | 0.021 | 467 | 6.07 |
| 2.4 | 0.001 | 0.366 | 0.009 | 0.005 | 0.006 | 278 | 3.75 |
| 2.6 | 0.000 | 0.191 | 0.007 | 0.001 | 0.002 | 138 | 1.95 |
| 2.8 | 0.000 | 0.061 | 0.002 | 0.000 | 0.001 | 58 | 0.84 |
| 3.0 | 0.000 | 0.007 | 0.000 | 0.000 | 0.000 | 18.3 | 0.269 |
| 12.6 | 0.007 | 0.000 | 0.000 | 0.001 | 0.000 | 217 | 7.65 |
| 12.8 | 0.191 | 0.000 | 0.000 | 0.031 | 0.000 | 794 | 27.9 |
| 13.0 | 1.155 | 0.000 | 0.000 | 0.173 | 0.002 | 1670 | 59 |
| 13.2 | 1.783 | 0.000 | 0.001 | 0.236 | 0.004 | 2100 | 74 |
| 13.4 | 1.015 | 0.001 | 0.002 | 0.122 | 0.002 | 1630 | 57.6 |
| 13.6 | 0.318 | 0.000 | 0.001 | 0.039 | 0.000 | 833 | 29.4 |
| 13.8 | 0.077 | 0.000 | 0.000 | 0.009 | 0.000 | 298 | 10.6 |
| 14.0 | 0.012 | 0.000 | 0.000 | 0.001 | 0.000 | 79.6 | 2.82 |
| 14.2 | 0.001 | 0.000 | 0.000 | 0.000 | 0.000 | 17.8 | 0.622 |
| 14.6 | 0.000 | 0.000 | 0.000 | 0.002 | 0.000 | 244 | 7.48 |
| 14.8 | 0.001 | 0.000 | 0.000 | 0.128 | 0.000 | 1100 | 33.9 |
| 15.0 | 0.014 | 0.003 | 0.000 | 1.462 | 0.000 | 2830 | 87.1 |
| 15.2 | 0.088 | 0.007 | 0.000 | 3.414 | 0.000 | 4260 | 131 |
| 15.4 | 0.184 | 0.004 | 0.000 | 2.527 | 0.000 | 3890 | 120 |
| 15.6 | 0.103 | 0.001 | 0.000 | 0.889 | 0.000 | 2230 | 69 |
| 15.8 | 0.013 | 0.000 | 0.000 | 0.097 | 0.000 | 800 | 24.8 |
| 16.0 | 0.000 | 0.000 | 0.000 | 0.002 | 0.000 | 176 | 5.46 |
| 33.2 | 0.000 | 0.000 | 0.001 | 0.000 | 0.000 | 156 | 9.76 |
| 33.4 | 0.000 | 0.000 | 0.075 | 0.000 | 0.000 | 669 | 42 |
| 33.6 | 0.000 | 0.000 | 0.854 | 0.000 | 0.000 | 1570 | 98.4 |
| 33.8 | 0.000 | 0.000 | 1.638 | 0.000 | 0.000 | 2100 | 132 |
| 34.0 | 0.000 | 0.000 | 0.531 | 0.000 | 0.000 | 2040 | 128 |

The peaks at 1.5 keV are below. A peak's place in LAK is the energy that has the same share of the electrons above it.

| Phase | Binding energy (eV) | In LAK (eV) | Height (b/eV per atom) | Made of |
| --- | --- | --- | --- | --- |
| SrCl2 | 0.5 ± <0.1 | 0.5 | 625 | Cl p 95% |
| SrCl2 | 1.9 ± 0.1 | 1.8 | 622 | Cl p 89% |
| SrCl2 | 13.2 ± 0.1 | 13.3 | 2100 | Cl s 86%, Sr p 14% |
| SrCl2 | 15.3 ± <0.1 | 15.3 | 4320 | Sr p 96% |
| SrCl2 | 33.8 ± 0.1 | 33.9 | 2100 | Sr s 100% |

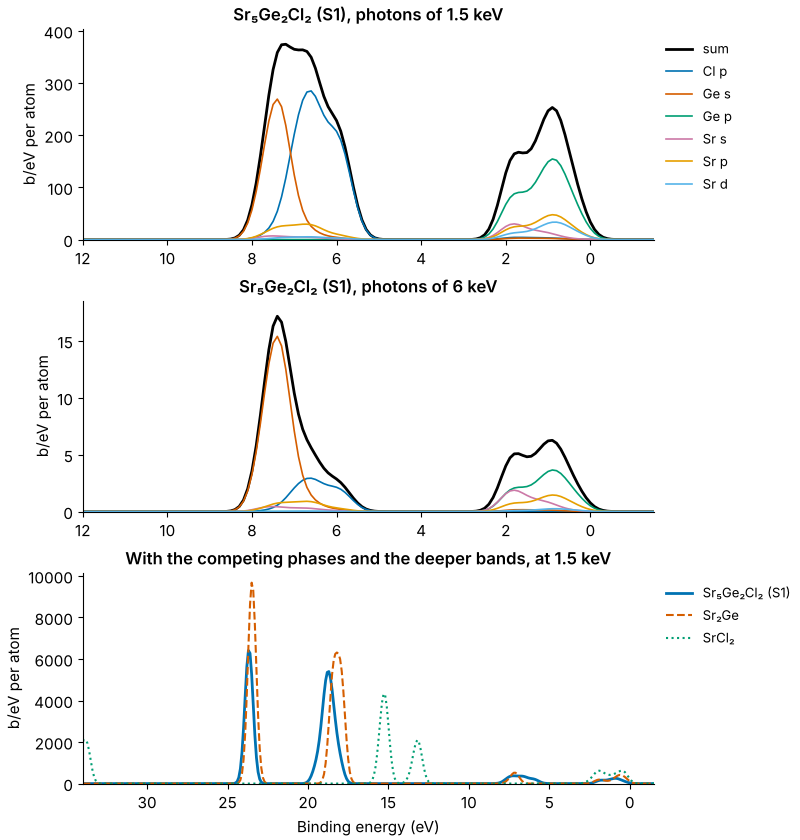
The valence photoemission of Sr5Ge2Cl2 (S1) in r²SCAN without spin–orbit coupling, by orbital at two photon energies, and beside its competing phases. Each crystal's energies are counted from its own valence top, or Fermi level if it has no gap, and lines are drawn 0.6 eV wide. The first two panels are scaled to the upper band, so a deeper peak may run off them.

## Wall times

Each is the whole time from the start to the converged result. Like runs can differ several times over from one machine to another.

```
VASP, r²SCAN, valence states, Sr5Ge2Cl2 (S3), 36 atoms, 500 eV, 4×3×2 k-points: 15.7 min on 16 virtual CPU cores (Intel(R) Xeon(R) Processor @ 2.80GHz)
VASP, LAK, valence states, Sr5Ge2Cl2 (S3), 36 atoms, 500 eV, 4×3×2 k-points: 14.8 min on 16 virtual CPU cores (AMD EPYC)
VASP, r²SCAN, valence states, Sr2Ge, 12 atoms, 500 eV, 5×4×3 k-points: 1.5 min on 16 virtual CPU cores (AMD EPYC)
VASP, LAK, valence states, Sr2Ge, 12 atoms, 500 eV, 5×4×3 k-points: 4.6 min on 16 virtual CPU cores (AMD EPYC)
VASP, r²SCAN, valence states, SrCl2, 3 atoms, 500 eV, 7×7×7 k-points: 0.15 min on 16 virtual CPU cores (AMD EPYC)
VASP, LAK, valence states, SrCl2, 3 atoms, 500 eV, 7×7×7 k-points: 0.40 min on 16 virtual CPU cores (AMD EPYC)
```
